# The search for the structures of Cs2KZn6H12Au3N6O30

The nominal charges in Cs2KZn6H12Au3N6O30 are Cs +1, K +1, Zn +2, H +1, Au +1, N +5 and O -2. A search relaxed 42285 starts, in cells of up to 60 atoms, and found 5123 distinct states, numbered from the lowest. These energies come from a learned interatomic potential, not from DFT, and are for static structures at zero pressure. They are in meV per atom above the lowest state. A structure is given by its space group, its conventional cell in Å and degrees, and one atom of each site, with its Wyckoff position and fractional coordinates. Wave vectors and meshes refer to the primitive cell that was calculated, which isn't always the one printed. An atom's neighbours are those within 1.2 times the distance of its nearest, with each distance scaled by the two atoms' covalent radii, and any within the sum of those radii.

## The course of the search

Of the states, 57 lie within 5 meV/atom of the lowest, 223 within 10, 939 within 25, 2756 within 50 and 3558 within 100. After the first search, 3 more lineages each began from starts of their own, and then all were merged. Before the merger the first search ended at +14.0 meV/atom, and the others at +3.1, +20.2 and +5.6. No start reached the lowest state directly: it came from changing or reordering another, so a lower state may well exist. Within 50 meV/atom of it, starts reached 2747 states, 2198 of them only once and 92 twice. By the Chao1 estimate about 25962 more in that range were missed.

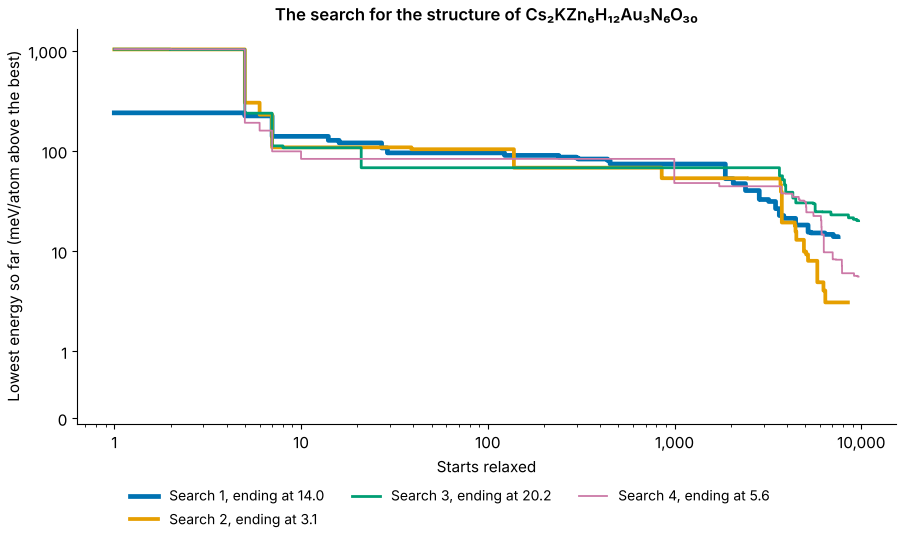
The lowest energy against the number of starts in 4 independent searches, which ended at 14.0, 3.1, 20.2 and 5.6 meV/atom above the lowest state. They were then merged, and 6,930 more starts, not shown, lowered it by 3.1 meV/atom. The energy axis is linear up to 1 meV/atom and logarithmic above.

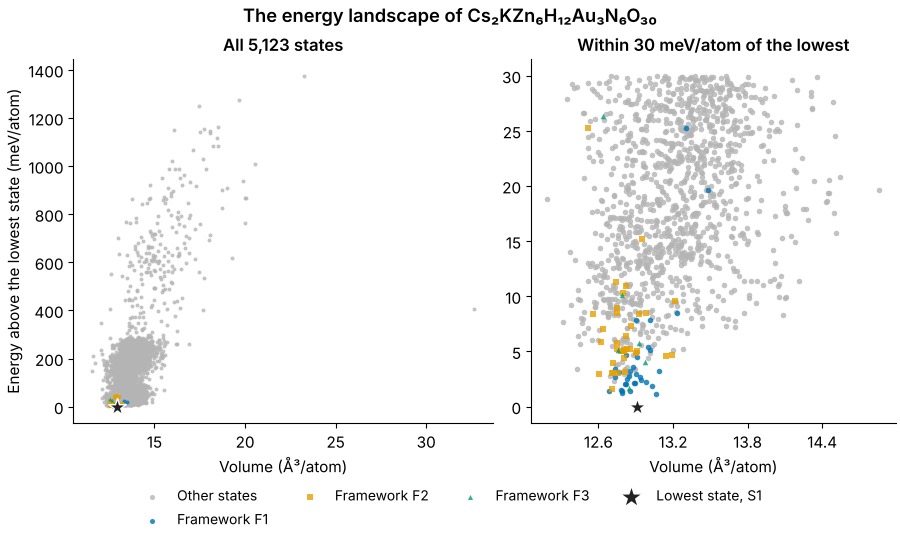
The energy and volume of the 5,123 states that the search relaxed fully, of which 1,252 lie within 30 meV/atom of the lowest. The lowest, S1, has space group P1 and 12.91 Å³/atom. Only the lower starts were followed to the end, so high states are under-counted. A framework's colour marks any state that loosely matches its geometry, in a cell of any size.

## The low-lying structures

S1, with 60 atoms in the cell that was calculated:
P1; a 8.556, b 8.597, c 11.621, α 97.0, β 96.7, γ 112.0
Cs 0.175 0.136 0.526
Cs 0.493 0.877 0.578
K 0.780 0.440 0.383
Zn 0.526 0.664 0.197
Zn 0.603 0.840 0.964
Zn 0.233 0.736 0.063
Zn 0.769 0.551 0.044
Zn 0.334 0.494 0.909
Zn 0.749 0.208 0.863
H 0.589 0.302 0.698
H 0.208 0.178 0.823
H 0.922 0.139 0.207
H 0.331 0.012 0.200
H 0.796 0.945 0.821
H 0.977 0.698 0.911
H 0.818 0.711 0.242
H 0.470 0.241 0.797
H 0.623 0.584 0.851
H 0.298 0.765 0.839
H 0.794 0.278 0.073
H 0.549 0.947 0.148
Au 0.970 0.930 0.060
Au 0.334 0.129 0.006
Au 0.133 0.345 0.107
N 0.636 0.548 0.611
N 0.385 0.508 0.376
N 0.017 0.344 0.736
N 0.058 0.860 0.747
N 0.781 0.066 0.377
N 0.153 0.786 0.322
O 0.933 0.139 0.123
O 0.317 0.256 0.872
O 0.704 0.971 0.849
O 0.358 0.984 0.124
O 0.726 0.608 0.200
O 0.990 0.706 0.997
O 0.966 0.718 0.766
O 0.903 0.256 0.654
O 0.273 0.930 0.339
O 0.797 0.931 0.393
O 0.641 0.402 0.591
O 0.427 0.399 0.325
O 0.906 0.185 0.350
O 0.079 0.734 0.404
O 0.696 0.652 0.547
O 0.309 0.487 0.461
O 0.169 0.418 0.725
O 0.006 0.980 0.754
O 0.983 0.362 0.841
O 0.421 0.652 0.341
O 0.648 0.087 0.389
O 0.202 0.886 0.720
O 0.567 0.584 0.694
O 0.105 0.693 0.221
O 0.344 0.735 0.909
O 0.736 0.316 0.013
O 0.603 0.599 0.931
O 0.560 0.225 0.757
O 0.612 0.875 0.132
O 0.316 0.552 0.077
Cs has 9 or 11 O at 3.02–3.56 Å; K has 7 O at 2.79–2.89 Å; Zn has 4 or 5 O at 1.91–2.29 Å; H has 1 O at 0.96–0.99 Å; Au has 2 O at 1.99–2.05 Å; N has 3 O at 1.22–1.29 Å.
Volume 12.91 Å³/atom. Energy 0.0 meV/atom.
By those neighbours, the Cs polyhedra share corners and faces with one another and form sheets; no two K share an anion; the Zn polyhedra share corners and edges with one another and form sheets; the H polyhedra share corners with one another and form isolated groups; the Au polyhedra share corners with one another and form isolated groups; no two N share an anion. All the bonds between cations and anions together form a three-dimensional network.

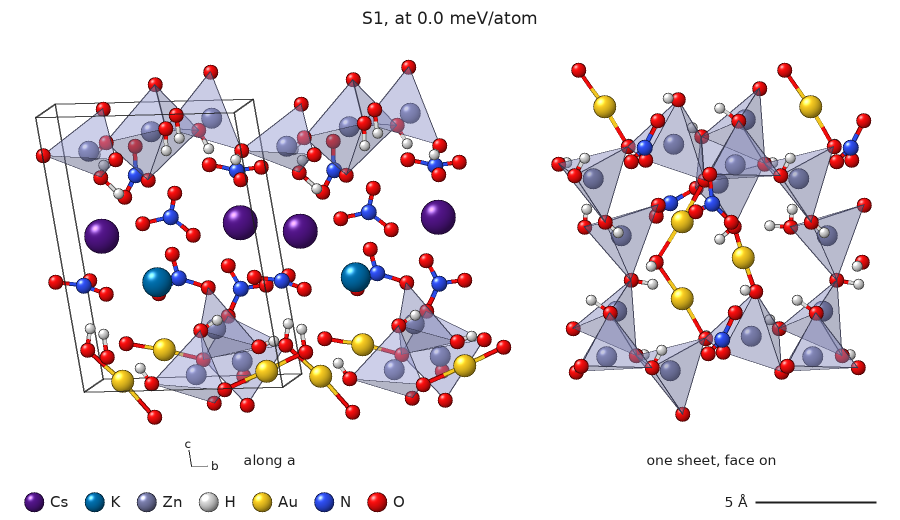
S1, at 0.0 meV/atom, seen along a (left) and as one sheet, face on (right), with its conventional cell outlined. Polyhedra are drawn round Zn, and the bonds of Cs and K are left out.

S2, with 60 atoms in the cell that was calculated:
P1; a 8.535, b 8.913, c 11.501, α 94.0, β 98.2, γ 113.9
Cs 0.148 0.142 0.474
Cs 0.512 0.899 0.584
K 0.778 0.465 0.401
Zn 0.528 0.652 0.193
Zn 0.589 0.813 0.949
Zn 0.222 0.708 0.057
Zn 0.761 0.539 0.039
Zn 0.317 0.468 0.915
Zn 0.768 0.206 0.880
H 0.620 0.327 0.717
H 0.213 0.174 0.825
H 0.905 0.100 0.208
H 0.347 0.975 0.194
H 0.806 0.954 0.830
H 0.978 0.713 0.906
H 0.818 0.668 0.241
H 0.488 0.247 0.805
H 0.606 0.572 0.846
H 0.261 0.721 0.833
H 0.770 0.281 0.097
H 0.560 0.923 0.135
Au 0.990 0.910 0.081
Au 0.342 0.107 0.004
Au 0.153 0.317 0.134
N 0.674 0.589 0.627
N 0.390 0.538 0.392
N 0.021 0.327 0.732
N 0.080 0.887 0.735
N 0.716 0.108 0.358
N 0.137 0.781 0.309
O 0.016 0.104 0.192
O 0.321 0.249 0.878
O 0.714 0.975 0.856
O 0.367 0.950 0.115
O 0.713 0.581 0.194
O 0.983 0.700 0.990
O 0.031 0.746 0.767
O 0.893 0.247 0.655
O 0.274 0.909 0.331
O 0.755 0.994 0.386
O 0.694 0.456 0.621
O 0.432 0.425 0.363
O 0.784 0.192 0.279
O 0.024 0.758 0.372
O 0.726 0.686 0.554
O 0.296 0.527 0.466
O 0.171 0.395 0.712
O 0.008 0.981 0.761
O 0.006 0.342 0.842
O 0.445 0.671 0.345
O 0.613 0.145 0.407
O 0.201 0.936 0.679
O 0.600 0.622 0.705
O 0.107 0.672 0.222
O 0.326 0.702 0.902
O 0.765 0.326 0.023
O 0.590 0.585 0.928
O 0.585 0.241 0.771
O 0.620 0.854 0.119
O 0.302 0.530 0.081
Cs has 9 or 11 O at 3.04–3.56 Å; K has 7 O at 2.64–2.79 Å; Zn has 4 or 5 O at 1.90–2.24 Å; H has 1 O at 0.96–0.99 Å; Au has 2 O at 1.99–2.06 Å; N has 3 O at 1.22–1.30 Å.
Volume 13.07 Å³/atom. Energy +1.1 meV/atom.
By those neighbours, the Cs polyhedra share corners and edges with one another and form sheets; no two K share an anion; the Zn polyhedra share corners and edges with one another and form sheets; the H polyhedra share corners with one another and form isolated groups; the Au polyhedra share corners with one another and form isolated groups; no two N share an anion. All the bonds between cations and anions together form a three-dimensional network.

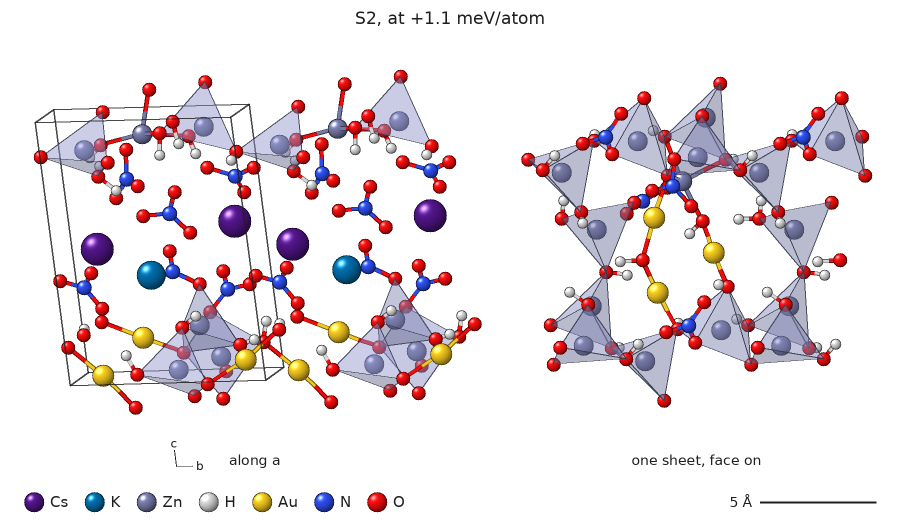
S2, at +1.1 meV/atom, seen along a (left) and as one sheet, face on (right), with its conventional cell outlined. Polyhedra are drawn round Zn where four to nine neighbours enclose it, and the bonds of Cs and K are left out.

S3, with 60 atoms in the cell that was calculated:
P1; a 8.244, b 8.698, c 11.839, α 99.3, β 94.5, γ 112.1
Cs 0.833 0.426 0.370
Cs 0.493 0.853 0.574
K 0.206 0.146 0.520
Zn 0.487 0.620 0.180
Zn 0.579 0.824 0.954
Zn 0.246 0.760 0.073
Zn 0.752 0.542 0.023
Zn 0.292 0.479 0.901
Zn 0.742 0.188 0.848
H 0.574 0.269 0.683
H 0.191 0.175 0.797
H 0.904 0.131 0.218
H 0.319 0.059 0.182
H 0.780 0.914 0.818
H 0.982 0.718 0.917
H 0.805 0.694 0.221
H 0.458 0.229 0.786
H 0.596 0.566 0.839
H 0.262 0.744 0.835
H 0.744 0.266 0.056
H 0.587 0.937 0.168
Au 0.941 0.929 0.065
Au 0.305 0.137 0.984
Au 0.083 0.330 0.103
N 0.606 0.507 0.600
N 0.365 0.479 0.362
N 0.997 0.322 0.708
N 0.042 0.868 0.732
N 0.814 0.019 0.385
N 0.186 0.833 0.327
O 0.883 0.127 0.134
O 0.295 0.255 0.851
O 0.694 0.955 0.846
O 0.333 0.012 0.106
O 0.708 0.591 0.181
O 0.984 0.716 0.000
O 0.925 0.784 0.786
O 0.867 0.232 0.636
O 0.300 0.978 0.333
O 0.830 0.922 0.447
O 0.596 0.357 0.569
O 0.404 0.371 0.302
O 0.952 0.121 0.354
O 0.129 0.787 0.415
O 0.684 0.615 0.545
O 0.291 0.455 0.447
O 0.147 0.396 0.685
O 0.028 0.993 0.698
O 0.981 0.342 0.818
O 0.406 0.625 0.334
O 0.667 0.020 0.352
O 0.170 0.829 0.714
O 0.533 0.542 0.683
O 0.124 0.730 0.229
O 0.313 0.716 0.901
O 0.713 0.307 0.990
O 0.580 0.588 0.920
O 0.548 0.202 0.745
O 0.535 0.829 0.115
O 0.271 0.530 0.067
Cs has 9 or 11 O at 3.03–3.66 Å (uncounted ones from 3.66); K has 8 O at 2.68–2.99 Å; Zn has 4 or 6 O at 1.91–2.22 Å; H has 1 O at 0.96–0.99 Å; Au has 2 O at 1.98–2.06 Å; N has 3 O at 1.22–1.31 Å.
Volume 12.79 Å³/atom. Energy +1.2 meV/atom.
By those neighbours, the Cs polyhedra share corners with one another and form sheets; no two K share an anion; the Zn polyhedra share corners and edges with one another and form sheets; the H polyhedra share corners with one another and form isolated groups; the Au polyhedra share corners with one another and form isolated groups; no two N share an anion. All the bonds between cations and anions together form a three-dimensional network.

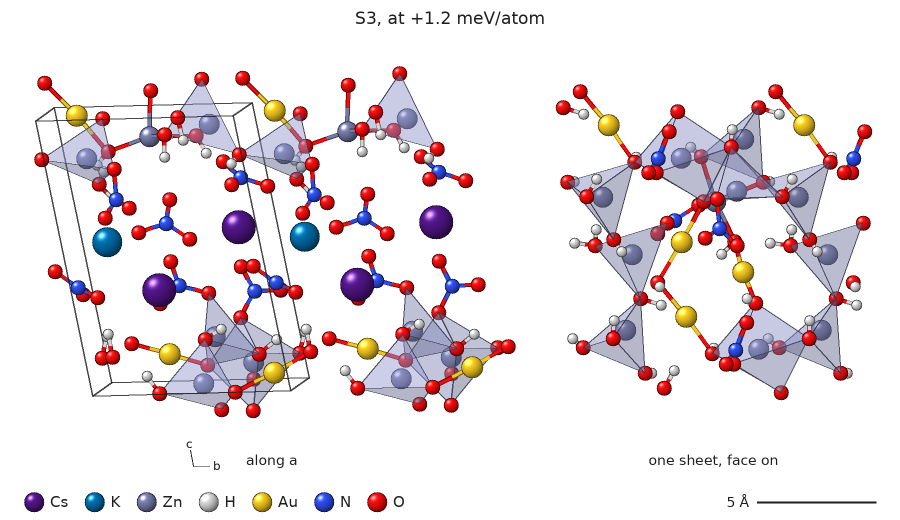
S3, at +1.2 meV/atom, seen along a (left) and as one sheet, face on (right), with its conventional cell outlined. Polyhedra are drawn round Zn where four to nine neighbours enclose it, and the bonds of Cs and K are left out.

S4, with 60 atoms in the cell that was calculated:
P1; a 8.266, b 8.760, c 11.835, α 98.9, β 95.7, γ 113.0
Cs 0.831 0.421 0.373
Cs 0.496 0.857 0.573
K 0.219 0.146 0.521
Zn 0.490 0.623 0.182
Zn 0.575 0.821 0.951
Zn 0.248 0.759 0.069
Zn 0.753 0.550 0.024
Zn 0.286 0.473 0.902
Zn 0.735 0.195 0.851
H 0.572 0.280 0.687
H 0.168 0.166 0.804
H 0.908 0.126 0.219
H 0.328 0.056 0.181
H 0.780 0.935 0.819
H 0.981 0.720 0.911
H 0.811 0.695 0.225
H 0.447 0.227 0.783
H 0.589 0.563 0.839
H 0.239 0.725 0.834
H 0.747 0.276 0.059
H 0.593 0.937 0.163
Au 0.944 0.930 0.062
Au 0.308 0.135 0.984
Au 0.083 0.327 0.104
N 0.619 0.522 0.602
N 0.371 0.481 0.364
N 0.987 0.316 0.706
N 0.049 0.863 0.726
N 0.822 0.022 0.391
N 0.186 0.832 0.321
O 0.885 0.122 0.135
O 0.283 0.248 0.849
O 0.686 0.962 0.847
O 0.345 0.013 0.105
O 0.711 0.594 0.182
O 0.984 0.720 0.994
O 0.001 0.728 0.763
O 0.851 0.226 0.636
O 0.305 0.977 0.331
O 0.843 0.938 0.461
O 0.604 0.371 0.575
O 0.410 0.375 0.306
O 0.959 0.121 0.356
O 0.123 0.785 0.407
O 0.695 0.626 0.544
O 0.297 0.457 0.449
O 0.135 0.386 0.681
O 0.972 0.961 0.747
O 0.978 0.340 0.817
O 0.410 0.626 0.335
O 0.672 0.014 0.353
O 0.172 0.902 0.670
O 0.553 0.563 0.686
O 0.127 0.730 0.222
O 0.306 0.708 0.899
O 0.717 0.317 0.993
O 0.574 0.586 0.919
O 0.542 0.209 0.746
O 0.538 0.827 0.112
O 0.270 0.529 0.068
Cs has 8 or 12 O at 3.05–3.70 Å (uncounted ones from 3.73); K has 8 O at 2.68–2.99 Å; Zn has 4 or 6 O at 1.90–2.21 Å; H has 1 O at 0.96–0.99 Å; Au has 2 O at 1.98–2.05 Å; N has 3 O at 1.22–1.31 Å.
Volume 12.79 Å³/atom. Energy +1.4 meV/atom.
By those neighbours, the Cs polyhedra share corners with one another and form sheets; no two K share an anion; the Zn polyhedra share corners and edges with one another and form sheets; the H polyhedra share corners with one another and form isolated groups; the Au polyhedra share corners with one another and form isolated groups; no two N share an anion. All the bonds between cations and anions together form a three-dimensional network.

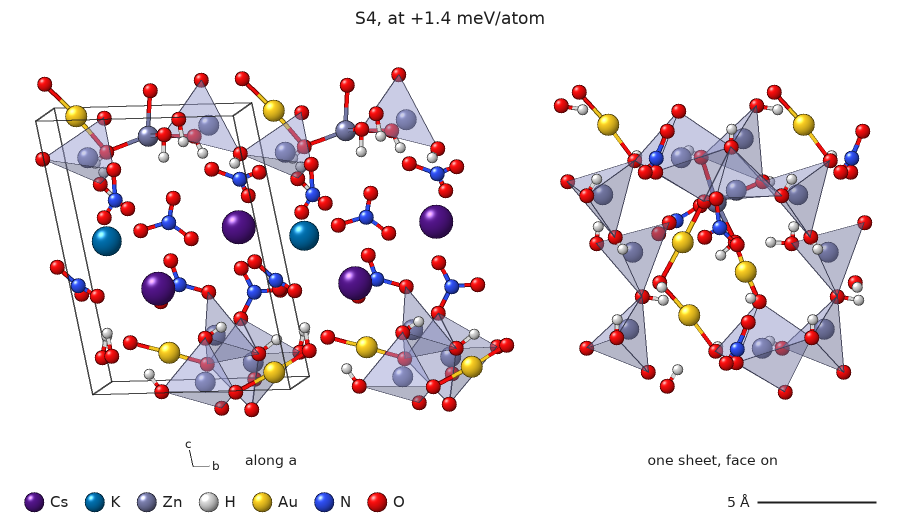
S4, at +1.4 meV/atom, seen along a (left) and as one sheet, face on (right), with its conventional cell outlined. Polyhedra are drawn round Zn where four to nine neighbours enclose it, and the bonds of Cs and K are left out.

S5, with 60 atoms in the cell that was calculated:
P1; a 8.392, b 8.601, c 11.715, α 98.0, β 95.9, γ 111.0
Cs 0.830 0.434 0.383
Cs 0.477 0.863 0.573
K 0.197 0.164 0.514
Zn 0.507 0.649 0.191
Zn 0.573 0.821 0.953
Zn 0.214 0.734 0.062
Zn 0.745 0.532 0.026
Zn 0.305 0.479 0.906
Zn 0.742 0.185 0.850
H 0.566 0.276 0.687
H 0.197 0.174 0.807
H 0.913 0.133 0.214
H 0.310 0.016 0.188
H 0.768 0.904 0.813
H 0.963 0.706 0.910
H 0.801 0.685 0.224
H 0.459 0.229 0.792
H 0.591 0.563 0.838
H 0.259 0.740 0.833
H 0.766 0.260 0.060
H 0.535 0.936 0.143
Au 0.945 0.927 0.061
Au 0.311 0.119 0.993
Au 0.106 0.341 0.107
N 0.593 0.516 0.601
N 0.356 0.495 0.365
N 0.999 0.325 0.716
N 0.039 0.869 0.729
N 0.780 0.002 0.368
N 0.161 0.833 0.328
O 0.908 0.138 0.130
O 0.299 0.248 0.862
O 0.684 0.948 0.840
O 0.338 0.981 0.112
O 0.705 0.585 0.182
O 0.969 0.703 0.993
O 0.919 0.785 0.778
O 0.875 0.245 0.639
O 0.264 0.981 0.329
O 0.774 0.857 0.371
O 0.585 0.365 0.573
O 0.403 0.388 0.315
O 0.923 0.116 0.356
O 0.116 0.792 0.420
O 0.666 0.623 0.544
O 0.271 0.472 0.446
O 0.149 0.395 0.699
O 0.034 0.000 0.696
O 0.976 0.337 0.825
O 0.395 0.640 0.333
O 0.652 0.040 0.375
O 0.160 0.822 0.712
O 0.523 0.552 0.685
O 0.100 0.727 0.233
O 0.311 0.714 0.902
O 0.719 0.299 0.996
O 0.578 0.583 0.920
O 0.547 0.208 0.750
O 0.585 0.853 0.120
O 0.289 0.543 0.074
Cs has 10 O at 3.03–3.65 Å (uncounted ones from 3.66); K has 7 O at 2.66–3.04 Å; Zn has 4 or 5 O at 1.91–2.30 Å; H has 1 O at 0.97–0.99 Å; Au has 2 O at 1.98–2.07 Å; N has 3 O at 1.22–1.30 Å.
Volume 12.86 Å³/atom. Energy +1.5 meV/atom.
By those neighbours, the Cs polyhedra share corners and edges with one another and form sheets; no two K share an anion; the Zn polyhedra share corners and edges with one another and form sheets; the H polyhedra share corners with one another and form isolated groups; the Au polyhedra share corners with one another and form isolated groups; no two N share an anion. All the bonds between cations and anions together form a three-dimensional network.

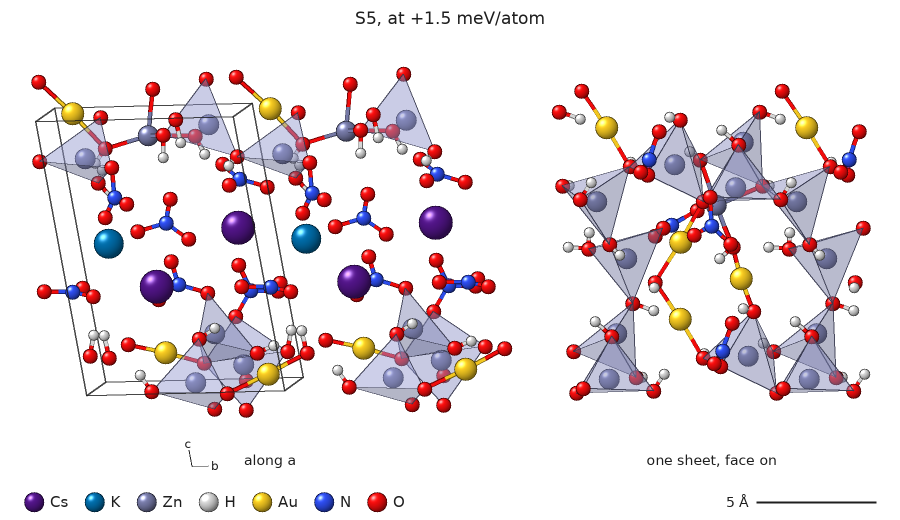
S5, at +1.5 meV/atom, seen along a (left) and as one sheet, face on (right), with its conventional cell outlined. Polyhedra are drawn round Zn where four to nine neighbours enclose it, and the bonds of Cs and K are left out.

S6, with 60 atoms in the cell that was calculated:
P1; a 8.274, b 8.693, c 11.719, α 99.0, β 94.3, γ 112.4
Cs 0.838 0.427 0.373
Cs 0.492 0.860 0.576
K 0.210 0.151 0.530
Zn 0.490 0.626 0.182
Zn 0.589 0.831 0.955
Zn 0.255 0.769 0.074
Zn 0.758 0.551 0.028
Zn 0.298 0.488 0.899
Zn 0.740 0.200 0.851
H 0.574 0.279 0.684
H 0.182 0.176 0.803
H 0.908 0.131 0.218
H 0.326 0.066 0.187
H 0.791 0.940 0.813
H 0.989 0.715 0.917
H 0.808 0.703 0.227
H 0.454 0.234 0.785
H 0.605 0.574 0.840
H 0.276 0.758 0.835
H 0.748 0.273 0.061
H 0.597 0.943 0.170
Au 0.948 0.933 0.063
Au 0.310 0.145 0.988
Au 0.087 0.336 0.103
N 0.604 0.514 0.597
N 0.362 0.482 0.364
N 0.001 0.340 0.712
N 0.041 0.862 0.739
N 0.824 0.026 0.393
N 0.188 0.839 0.331
O 0.888 0.130 0.133
O 0.291 0.258 0.851
O 0.698 0.968 0.846
O 0.342 0.021 0.110
O 0.712 0.599 0.187
O 0.991 0.720 0.001
O 0.938 0.736 0.773
O 0.874 0.254 0.637
O 0.309 0.982 0.341
O 0.841 0.945 0.467
O 0.594 0.363 0.568
O 0.402 0.376 0.304
O 0.961 0.118 0.354
O 0.123 0.793 0.419
O 0.679 0.621 0.540
O 0.286 0.457 0.450
O 0.153 0.413 0.691
O 0.995 0.982 0.728
O 0.981 0.354 0.822
O 0.403 0.629 0.336
O 0.677 0.021 0.355
O 0.189 0.872 0.717
O 0.534 0.550 0.682
O 0.128 0.739 0.233
O 0.324 0.727 0.901
O 0.713 0.315 0.996
O 0.586 0.594 0.921
O 0.548 0.212 0.746
O 0.542 0.836 0.117
O 0.276 0.538 0.067
Cs has 10 or 12 O at 3.03–3.67 Å (uncounted ones from 3.69); K has 8 O at 2.70–3.23 Å; Zn has 4 or 6 O at 1.90–2.21 Å; H has 1 O at 0.96–0.99 Å; Au has 2 O at 1.98–2.05 Å; N has 3 O at 1.22–1.30 Å.
Volume 12.69 Å³/atom. Energy +1.5 meV/atom.
By those neighbours, the Cs polyhedra share corners and edges with one another and form sheets; no two K share an anion; the Zn polyhedra share corners and edges with one another and form sheets; the H polyhedra share corners with one another and form isolated groups; the Au polyhedra share corners with one another and form isolated groups; no two N share an anion. All the bonds between cations and anions together form a three-dimensional network.

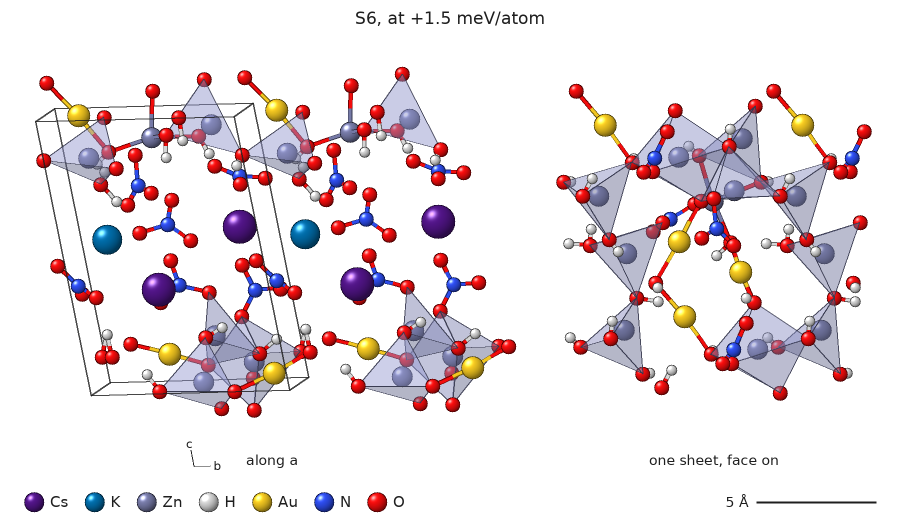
S6, at +1.5 meV/atom, seen along a (left) and as one sheet, face on (right), with its conventional cell outlined. Polyhedra are drawn round Zn where four to nine neighbours enclose it, and the bonds of Cs and K are left out.

S7, with 60 atoms in the cell that was calculated:
P1; a 8.326, b 8.765, c 11.741, α 98.2, β 95.8, γ 113.3
Cs 0.833 0.421 0.383
Cs 0.502 0.867 0.582
K 0.230 0.158 0.525
Zn 0.501 0.628 0.190
Zn 0.593 0.834 0.960
Zn 0.264 0.765 0.076
Zn 0.771 0.564 0.037
Zn 0.305 0.483 0.909
Zn 0.754 0.211 0.861
H 0.584 0.292 0.694
H 0.187 0.177 0.811
H 0.915 0.126 0.224
H 0.339 0.064 0.192
H 0.796 0.948 0.827
H 0.994 0.728 0.915
H 0.816 0.686 0.246
H 0.463 0.236 0.792
H 0.608 0.577 0.849
H 0.259 0.737 0.841
H 0.763 0.288 0.069
H 0.605 0.942 0.175
Au 0.958 0.936 0.067
Au 0.323 0.144 0.994
Au 0.096 0.331 0.110
N 0.626 0.536 0.607
N 0.371 0.489 0.375
N 0.010 0.350 0.717
N 0.063 0.872 0.729
N 0.834 0.043 0.409
N 0.158 0.827 0.315
O 0.896 0.125 0.139
O 0.301 0.257 0.857
O 0.703 0.976 0.855
O 0.356 0.020 0.117
O 0.717 0.596 0.193
O 0.999 0.729 0.999
O 0.019 0.736 0.765
O 0.876 0.286 0.644
O 0.302 0.954 0.344
O 0.862 0.991 0.498
O 0.598 0.382 0.579
O 0.407 0.378 0.322
O 0.965 0.129 0.364
O 0.041 0.801 0.377
O 0.700 0.636 0.545
O 0.295 0.471 0.461
O 0.162 0.414 0.695
O 0.990 0.970 0.756
O 0.997 0.352 0.827
O 0.415 0.632 0.343
O 0.681 0.017 0.363
O 0.180 0.912 0.668
O 0.576 0.585 0.696
O 0.127 0.721 0.221
O 0.325 0.721 0.907
O 0.733 0.331 0.002
O 0.591 0.599 0.929
O 0.558 0.220 0.754
O 0.549 0.835 0.121
O 0.284 0.534 0.074
Cs has 8 or 11 O at 3.06–3.67 Å (uncounted ones from 3.69); K has 8 O at 2.66–3.05 Å; Zn has 4 or 6 O at 1.90–2.20 Å; H has 1 O at 0.96–0.99 Å; Au has 2 O at 1.98–2.05 Å; N has 3 O at 1.22–1.31 Å.
Volume 12.79 Å³/atom. Energy +1.5 meV/atom.
By those neighbours, the Cs polyhedra share corners and edges with one another and form chains; no two K share an anion; the Zn polyhedra share corners and edges with one another and form sheets; the H polyhedra share corners with one another and form isolated groups; the Au polyhedra share corners with one another and form isolated groups; no two N share an anion. All the bonds between cations and anions together form a three-dimensional network.

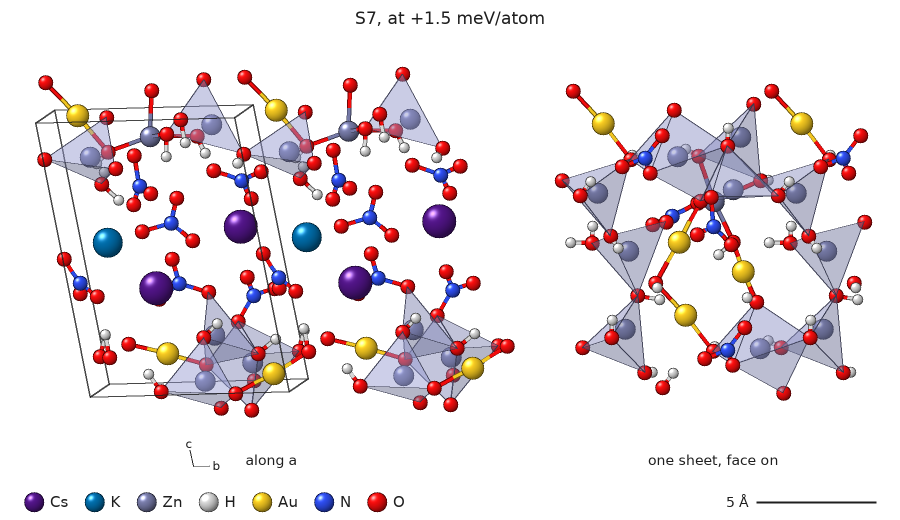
S7, at +1.5 meV/atom, seen along a (left) and as one sheet, face on (right), with its conventional cell outlined. Polyhedra are drawn round Zn where four to nine neighbours enclose it, and the bonds of Cs and K are left out.

S8, with 60 atoms in the cell that was calculated:
P1; a 8.234, b 8.240, c 12.604, α 103.5, β 90.2, γ 112.7
Cs 0.072 0.923 0.509
Cs 0.607 0.145 0.451
K 0.322 0.607 0.685
Zn 0.860 0.425 0.820
Zn 0.650 0.073 0.967
Zn 0.536 0.379 0.941
Zn 0.203 0.457 0.972
Zn 0.872 0.565 0.096
Zn 0.540 0.802 0.141
H 0.056 0.924 0.159
H 0.744 0.845 0.819
H 0.357 0.956 0.852
H 0.703 0.130 0.167
H 0.288 0.245 0.056
H 0.059 0.281 0.789
H 0.266 0.816 0.212
H 0.050 0.387 0.135
H 0.582 0.315 0.128
H 0.499 0.680 0.945
H 0.802 0.691 0.934
H 0.601 0.127 0.782
Au 0.289 0.649 0.345
Au 0.023 0.052 0.931
Au 0.228 0.853 0.011
N 0.065 0.364 0.436
N 0.884 0.553 0.635
N 0.760 0.712 0.286
N 0.331 0.217 0.263
N 0.686 0.927 0.654
N 0.376 0.264 0.715
O 0.765 0.889 0.898
O 0.077 0.814 0.135
O 0.688 0.024 0.109
O 0.398 0.894 0.896
O 0.087 0.407 0.826
O 0.275 0.245 0.979
O 0.230 0.216 0.187
O 0.717 0.806 0.361
O 0.312 0.114 0.736
O 0.827 0.056 0.649
O 0.216 0.507 0.459
O 0.017 0.670 0.696
O 0.687 0.783 0.670
O 0.364 0.283 0.621
O 0.022 0.284 0.509
O 0.856 0.550 0.539
O 0.855 0.632 0.298
O 0.267 0.154 0.340
O 0.705 0.693 0.185
O 0.773 0.428 0.674
O 0.541 0.942 0.644
O 0.495 0.283 0.259
O 0.977 0.321 0.348
O 0.454 0.408 0.793
O 0.646 0.328 0.063
O 0.460 0.613 0.000
O 0.041 0.449 0.081
O 0.372 0.812 0.245
O 0.664 0.211 0.850
O 0.797 0.575 0.943
Cs has 9 or 11 O at 3.01–3.45 Å; K has 9 O at 2.75–3.20 Å; Zn has 4 to 6 O at 1.90–2.21 Å; H has 1 O at 0.96–0.98 Å; Au has 2 O at 1.99–2.05 Å; N has 3 O at 1.22–1.31 Å.
Volume 12.71 Å³/atom. Energy +1.6 meV/atom.
By those neighbours, the Cs polyhedra share corners, edges and faces with one another and form sheets; no two K share an anion; the Zn polyhedra share corners and edges with one another and form sheets; no two H share an anion; no two Au share an anion; no two N share an anion. All the bonds between cations and anions together form a three-dimensional network.

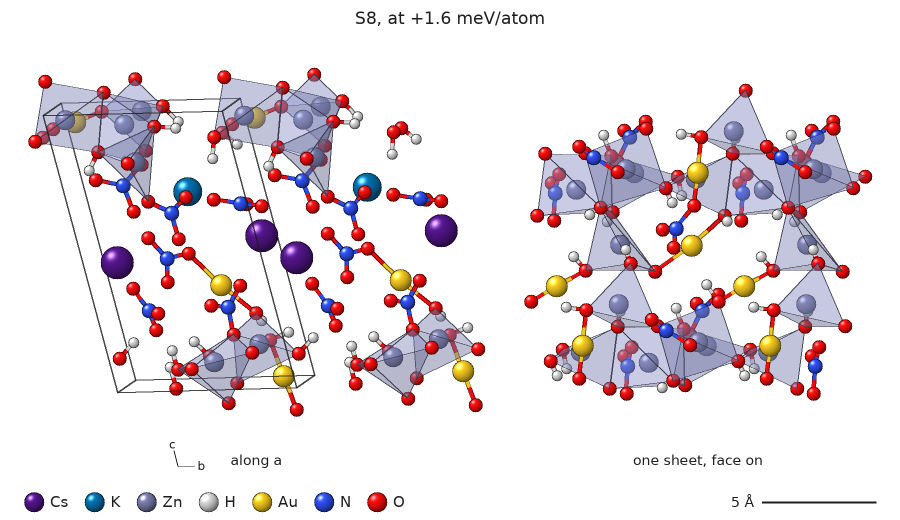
S8, at +1.6 meV/atom, seen along a (left) and as one sheet, face on (right), with its conventional cell outlined. Polyhedra are drawn round Zn, and the bonds of Cs and K are left out.

S9, with 60 atoms in the cell that was calculated:
P1; a 8.268, b 8.469, c 12.244, α 78.9, β 88.4, γ 66.5
Cs 0.943 0.931 0.463
Cs 0.422 0.106 0.547
K 0.514 0.515 0.495
Zn 0.130 0.416 0.176
Zn 0.338 0.014 0.081
Zn 0.442 0.390 0.035
Zn 0.784 0.456 0.016
Zn 0.109 0.583 0.893
Zn 0.458 0.824 0.868
H 0.923 0.926 0.861
H 0.195 0.842 0.205
H 0.626 0.817 0.208
H 0.338 0.145 0.890
H 0.707 0.241 0.931
H 0.834 0.426 0.223
H 0.732 0.836 0.799
H 0.989 0.364 0.866
H 0.406 0.381 0.829
H 0.510 0.663 0.061
H 0.183 0.681 0.074
H 0.423 0.168 0.199
Au 0.741 0.640 0.676
Au 0.939 0.058 0.075
Au 0.756 0.833 0.017
N 0.984 0.333 0.597
N 0.124 0.526 0.374
N 0.237 0.746 0.708
N 0.689 0.215 0.715
N 0.349 0.883 0.360
N 0.613 0.289 0.279
O 0.185 0.884 0.124
O 0.906 0.818 0.884
O 0.328 0.035 0.922
O 0.579 0.832 0.134
O 0.905 0.413 0.158
O 0.706 0.254 0.008
O 0.780 0.186 0.802
O 0.307 0.799 0.627
O 0.601 0.145 0.293
O 0.246 0.039 0.348
O 0.829 0.464 0.575
O 0.989 0.638 0.321
O 0.292 0.770 0.343
O 0.697 0.319 0.351
O 0.029 0.238 0.528
O 0.165 0.527 0.470
O 0.136 0.673 0.699
O 0.754 0.134 0.639
O 0.266 0.764 0.806
O 0.229 0.403 0.327
O 0.508 0.832 0.390
O 0.532 0.327 0.703
O 0.073 0.313 0.680
O 0.544 0.406 0.194
O 0.338 0.381 0.895
O 0.528 0.616 0.993
O 0.949 0.460 0.905
O 0.631 0.832 0.760
O 0.339 0.216 0.134
O 0.190 0.571 0.057
Cs has 10 or 11 O at 2.98–3.42 Å; K has 7 O at 2.65–3.07 Å; Zn has 4 or 6 O at 1.89–2.26 Å; H has 1 O at 0.96–0.98 Å; Au has 2 O at 1.99–2.03 Å; N has 3 O at 1.22–1.31 Å.
Volume 12.85 Å³/atom. Energy +1.7 meV/atom.
By those neighbours, the Cs polyhedra share corners, edges and faces with one another and form sheets; no two K share an anion; the Zn polyhedra share corners and edges with one another and form sheets; no two H share an anion; no two Au share an anion; no two N share an anion. All the bonds between cations and anions together form a three-dimensional network.

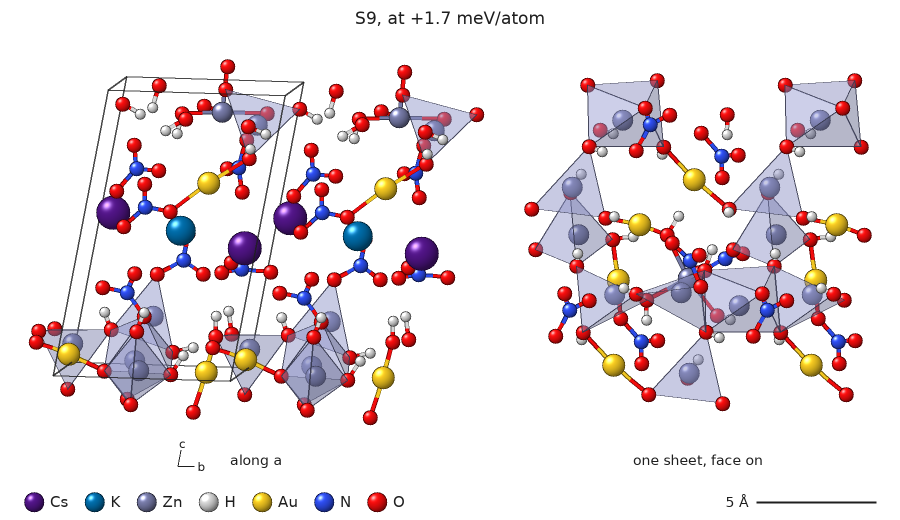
S9, at +1.7 meV/atom, seen along a (left) and as one sheet, face on (right), with its conventional cell outlined. Polyhedra are drawn round Zn where four to nine neighbours enclose it, and the bonds of Cs and K are left out.

S10, with 60 atoms in the cell that was calculated:
P1; a 8.494, b 8.587, c 11.694, α 95.7, β 96.2, γ 111.2
Cs 0.873 0.842 0.474
Cs 0.140 0.529 0.420
K 0.562 0.220 0.617
Zn 0.328 0.461 0.798
Zn 0.158 0.396 0.037
Zn 0.257 0.765 0.927
Zn 0.457 0.232 0.964
Zn 0.500 0.663 0.076
Zn 0.797 0.261 0.160
H 0.710 0.435 0.312
H 0.811 0.795 0.171
H 0.858 0.086 0.796
H 0.978 0.667 0.798
H 0.062 0.208 0.184
H 0.296 0.013 0.081
H 0.305 0.173 0.770
H 0.766 0.546 0.209
H 0.417 0.382 0.149
H 0.230 0.700 0.153
H 0.733 0.197 0.953
H 0.049 0.449 0.854
Au 0.064 0.030 0.938
Au 0.866 0.665 0.993
Au 0.646 0.861 0.883
N 0.456 0.370 0.391
N 0.495 0.609 0.624
N 0.629 0.973 0.248
N 0.137 0.945 0.247
N 0.947 0.222 0.628
N 0.211 0.845 0.671
O 0.852 0.067 0.877
O 0.737 0.685 0.128
O 0.034 0.299 0.157
O 0.010 0.640 0.873
O 0.401 0.271 0.807
O 0.289 0.005 0.997
O 0.276 0.042 0.225
O 0.575 0.863 0.309
O 0.069 0.726 0.656
O 0.085 0.204 0.622
O 0.606 0.374 0.418
O 0.602 0.565 0.677
O 0.821 0.100 0.651
O 0.266 0.916 0.589
O 0.346 0.303 0.451
O 0.523 0.689 0.542
O 0.595 0.941 0.138
O 0.012 0.993 0.245
O 0.724 0.123 0.293
O 0.347 0.570 0.655
O 0.928 0.355 0.610
O 0.118 0.802 0.271
O 0.423 0.437 0.307
O 0.298 0.897 0.772
O 0.259 0.652 0.083
O 0.688 0.255 0.008
O 0.401 0.397 0.068
O 0.790 0.464 0.255
O 0.120 0.384 0.870
O 0.438 0.674 0.909
Cs has 8 or 10 O at 3.01–3.43 Å; K has 7 O at 2.76–2.92 Å; Zn has 4 or 5 O at 1.90–2.24 Å; H has 1 O at 0.96–0.99 Å; Au has 2 O at 1.99–2.05 Å; N has 3 O at 1.22–1.29 Å.
Volume 13.03 Å³/atom. Energy +1.8 meV/atom.
By those neighbours, the Cs polyhedra share corners and faces with one another and form chains; no two K share an anion; the Zn polyhedra share corners and edges with one another and form sheets; the H polyhedra share corners with one another and form isolated groups; the Au polyhedra share corners with one another and form isolated groups; no two N share an anion. All the bonds between cations and anions together form a three-dimensional network.

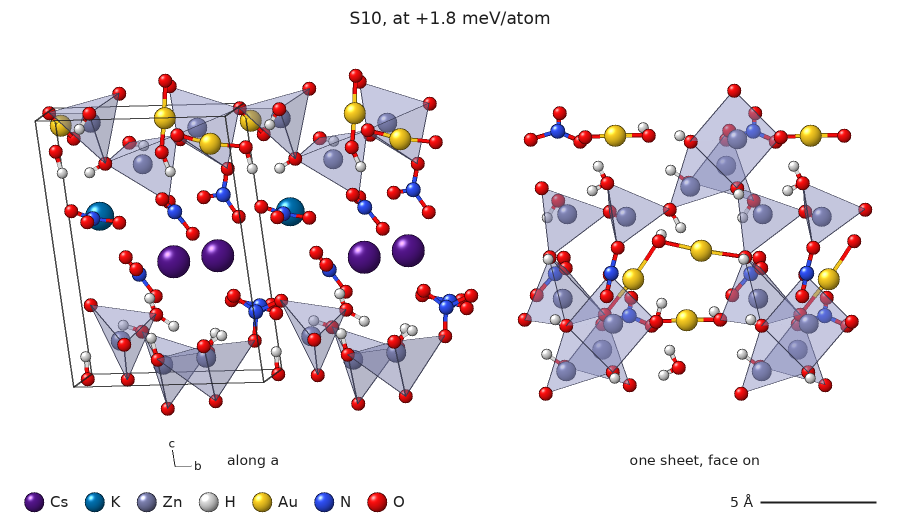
S10, at +1.8 meV/atom, seen along a (left) and as one sheet, face on (right), with its conventional cell outlined. Polyhedra are drawn round Zn, and the bonds of Cs and K are left out.

S11, with 60 atoms in the cell that was calculated:
P1; a 8.427, b 8.628, c 11.670, α 98.4, β 95.8, γ 111.6
Cs 0.833 0.443 0.385
Cs 0.483 0.872 0.570
K 0.197 0.172 0.508
Zn 0.504 0.650 0.187
Zn 0.580 0.821 0.950
Zn 0.218 0.735 0.056
Zn 0.747 0.537 0.029
Zn 0.306 0.477 0.899
Zn 0.733 0.190 0.851
H 0.562 0.280 0.687
H 0.183 0.163 0.809
H 0.909 0.131 0.205
H 0.316 0.016 0.186
H 0.776 0.925 0.808
H 0.962 0.691 0.905
H 0.799 0.696 0.228
H 0.449 0.226 0.788
H 0.596 0.562 0.837
H 0.270 0.743 0.827
H 0.766 0.264 0.061
H 0.540 0.938 0.141
Au 0.948 0.925 0.053
Au 0.313 0.120 0.992
Au 0.105 0.340 0.100
N 0.589 0.519 0.599
N 0.352 0.501 0.363
N 0.994 0.318 0.716
N 0.034 0.845 0.736
N 0.783 0.014 0.367
N 0.164 0.840 0.326
O 0.907 0.134 0.121
O 0.291 0.242 0.859
O 0.684 0.953 0.838
O 0.344 0.982 0.110
O 0.706 0.593 0.185
O 0.972 0.700 0.991
O 0.934 0.709 0.760
O 0.873 0.231 0.636
O 0.267 0.988 0.326
O 0.781 0.874 0.383
O 0.585 0.369 0.572
O 0.396 0.391 0.313
O 0.923 0.125 0.350
O 0.120 0.801 0.419
O 0.660 0.625 0.542
O 0.268 0.480 0.445
O 0.145 0.389 0.699
O 0.987 0.967 0.736
O 0.968 0.338 0.823
O 0.395 0.645 0.331
O 0.653 0.049 0.370
O 0.180 0.860 0.715
O 0.519 0.554 0.683
O 0.104 0.731 0.231
O 0.317 0.714 0.896
O 0.715 0.303 0.999
O 0.580 0.582 0.919
O 0.542 0.211 0.748
O 0.588 0.854 0.118
O 0.289 0.543 0.068
Cs has 9 or 11 O at 3.01–3.55 Å; K has 6 O at 2.67–3.03 Å; Zn has 4 or 5 O at 1.90–2.35 Å (uncounted ones from 2.44); H has 1 O at 0.97–0.99 Å; Au has 2 O at 1.98–2.06 Å; N has 3 O at 1.22–1.29 Å.
Volume 12.82 Å³/atom. Energy +2.1 meV/atom.
By those neighbours, the Cs polyhedra share corners and edges with one another and form sheets; no two K share an anion; the Zn polyhedra share corners and edges with one another and form sheets; the H polyhedra share corners with one another and form isolated groups; the Au polyhedra share corners with one another and form isolated groups; no two N share an anion. All the bonds between cations and anions together form a three-dimensional network.

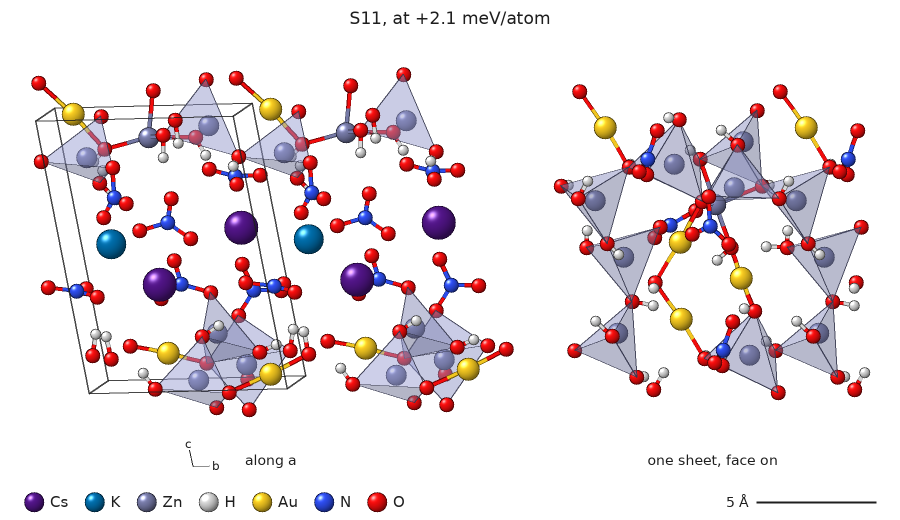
S11, at +2.1 meV/atom, seen along a (left) and as one sheet, face on (right), with its conventional cell outlined. Polyhedra are drawn round Zn where four to nine neighbours enclose it, and the bonds of Cs and K are left out.

S12, with 60 atoms in the cell that was calculated:
P1; a 8.426, b 8.630, c 11.664, α 98.7, β 95.5, γ 111.6
Cs 0.846 0.450 0.390
Cs 0.501 0.878 0.581
K 0.204 0.171 0.523
Zn 0.520 0.659 0.197
Zn 0.600 0.834 0.962
Zn 0.239 0.749 0.068
Zn 0.767 0.550 0.039
Zn 0.326 0.490 0.909
Zn 0.750 0.201 0.860
H 0.579 0.287 0.696
H 0.203 0.175 0.820
H 0.924 0.143 0.215
H 0.334 0.030 0.198
H 0.795 0.937 0.818
H 0.983 0.705 0.917
H 0.818 0.711 0.239
H 0.467 0.236 0.799
H 0.616 0.575 0.848
H 0.290 0.757 0.839
H 0.784 0.276 0.071
H 0.560 0.950 0.154
Au 0.967 0.938 0.064
Au 0.331 0.132 0.003
Au 0.122 0.351 0.110
N 0.607 0.525 0.609
N 0.374 0.504 0.372
N 0.014 0.332 0.727
N 0.053 0.860 0.746
N 0.802 0.026 0.381
N 0.183 0.847 0.337
O 0.923 0.146 0.131
O 0.310 0.255 0.870
O 0.704 0.965 0.849
O 0.363 0.996 0.121
O 0.726 0.608 0.196
O 0.993 0.713 0.002
O 0.950 0.728 0.772
O 0.895 0.244 0.647
O 0.285 0.996 0.339
O 0.806 0.891 0.404
O 0.602 0.375 0.581
O 0.419 0.397 0.318
O 0.940 0.137 0.359
O 0.139 0.806 0.430
O 0.678 0.632 0.552
O 0.291 0.480 0.454
O 0.166 0.402 0.711
O 0.009 0.984 0.741
O 0.986 0.352 0.834
O 0.414 0.651 0.342
O 0.669 0.056 0.380
O 0.199 0.870 0.726
O 0.537 0.560 0.694
O 0.125 0.740 0.241
O 0.338 0.728 0.908
O 0.733 0.315 0.009
O 0.599 0.594 0.929
O 0.559 0.220 0.758
O 0.605 0.865 0.130
O 0.306 0.555 0.078
Cs has 8 or 11 O at 3.00–3.56 Å (uncounted ones from 3.66); K has 6 O at 2.68–3.11 Å; Zn has 4 or 5 O at 1.90–2.32 Å (uncounted ones from 2.42); H has 1 O at 0.96–0.99 Å; Au has 2 O at 1.98–2.06 Å; N has 3 O at 1.22–1.29 Å.
Volume 12.82 Å³/atom. Energy +2.1 meV/atom.
By those neighbours, the Cs polyhedra share corners with one another and form sheets; no two K share an anion; the Zn polyhedra share corners and edges with one another and form sheets; the H polyhedra share corners with one another and form isolated groups; the Au polyhedra share corners with one another and form isolated groups; no two N share an anion. All the bonds between cations and anions together form a three-dimensional network.

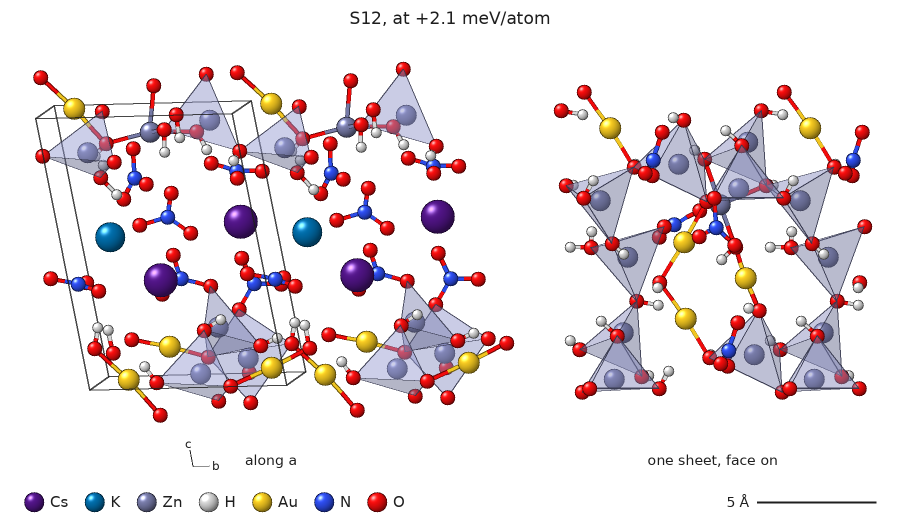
S12, at +2.1 meV/atom, seen along a (left) and as one sheet, face on (right), with its conventional cell outlined. Polyhedra are drawn round Zn where four to nine neighbours enclose it, and the bonds of Cs and K are left out.

S13, with 60 atoms in the cell that was calculated:
P1; a 8.425, b 8.678, c 11.760, α 98.0, β 97.2, γ 112.2
Cs 0.820 0.433 0.385
Cs 0.480 0.862 0.572
K 0.188 0.147 0.510
Zn 0.504 0.646 0.191
Zn 0.569 0.819 0.953
Zn 0.215 0.732 0.058
Zn 0.745 0.542 0.030
Zn 0.296 0.470 0.907
Zn 0.728 0.190 0.853
H 0.557 0.280 0.691
H 0.169 0.162 0.814
H 0.906 0.126 0.208
H 0.317 0.016 0.184
H 0.764 0.924 0.818
H 0.961 0.702 0.903
H 0.803 0.696 0.230
H 0.440 0.222 0.788
H 0.582 0.560 0.840
H 0.238 0.717 0.830
H 0.765 0.271 0.062
H 0.541 0.935 0.145
Au 0.945 0.925 0.055
Au 0.310 0.117 0.992
Au 0.100 0.335 0.104
N 0.605 0.527 0.607
N 0.364 0.489 0.365
N 0.979 0.302 0.712
N 0.040 0.861 0.726
N 0.782 0.010 0.370
N 0.164 0.828 0.318
O 0.902 0.128 0.124
O 0.282 0.240 0.860
O 0.672 0.953 0.844
O 0.345 0.982 0.109
O 0.708 0.593 0.186
O 0.968 0.704 0.988
O 0.967 0.959 0.755
O 0.848 0.211 0.638
O 0.262 0.979 0.321
O 0.791 0.875 0.387
O 0.595 0.376 0.581
O 0.409 0.384 0.313
O 0.918 0.129 0.353
O 0.119 0.783 0.409
O 0.678 0.632 0.550
O 0.283 0.463 0.446
O 0.126 0.370 0.689
O 0.156 0.904 0.668
O 0.965 0.331 0.821
O 0.401 0.634 0.335
O 0.645 0.033 0.369
O 0.997 0.721 0.759
O 0.538 0.566 0.690
O 0.108 0.720 0.222
O 0.303 0.703 0.898
O 0.718 0.310 0.998
O 0.569 0.581 0.922
O 0.532 0.207 0.749
O 0.583 0.848 0.120
O 0.284 0.540 0.073
Cs has 7 or 11 O at 3.02–3.60 Å (uncounted ones from 3.69); K has 7 O at 2.68–3.17 Å; Zn has 4 or 5 O at 1.90–2.23 Å; H has 1 O at 0.96–0.99 Å; Au has 2 O at 1.98–2.06 Å; N has 3 O at 1.22–1.30 Å.
Volume 12.88 Å³/atom. Energy +2.1 meV/atom.
By those neighbours, the Cs polyhedra share corners with one another and form sheets; no two K share an anion; the Zn polyhedra share corners and edges with one another and form sheets; the H polyhedra share corners with one another and form isolated groups; the Au polyhedra share corners with one another and form isolated groups; no two N share an anion. All the bonds between cations and anions together form a three-dimensional network.

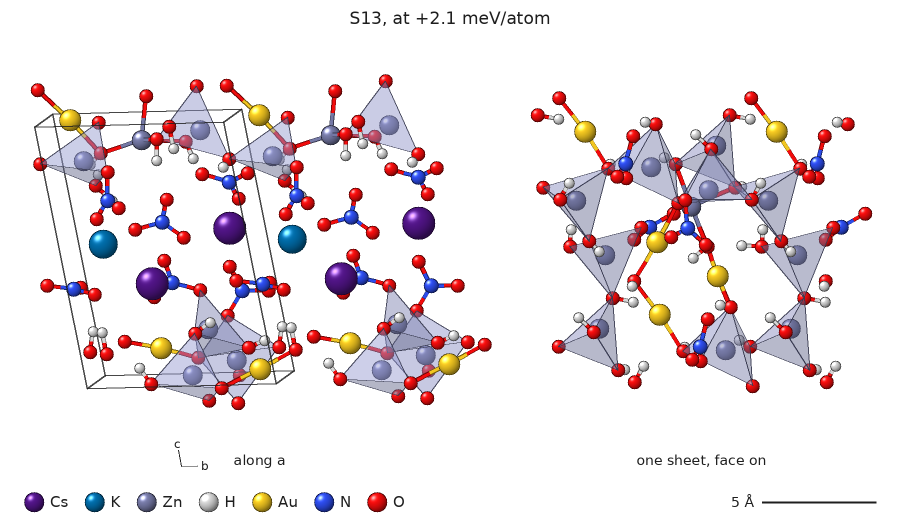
S13, at +2.1 meV/atom, seen along a (left) and as one sheet, face on (right), with its conventional cell outlined. Polyhedra are drawn round Zn where four to nine neighbours enclose it, and the bonds of Cs and K are left out.

S16, with 60 atoms in the cell that was calculated:
P1; a 8.313, b 9.110, c 11.508, α 77.5, β 86.0, γ 63.9
Cs 0.576 0.601 0.349
Cs 0.356 0.199 0.597
K 0.906 0.880 0.490
Zn 0.119 0.408 0.179
Zn 0.350 0.074 0.010
Zn 0.460 0.323 0.065
Zn 0.798 0.439 0.024
Zn 0.154 0.519 0.886
Zn 0.482 0.775 0.849
H 0.697 0.715 0.668
H 0.002 0.844 0.802
H 0.197 0.947 0.200
H 0.632 0.947 0.144
H 0.200 0.034 0.846
H 0.701 0.276 0.907
H 0.908 0.296 0.231
H 0.774 0.774 0.761
H 0.958 0.405 0.838
H 0.462 0.260 0.855
H 0.577 0.710 0.054
H 0.357 0.111 0.225
Au 0.945 0.090 0.055
Au 0.796 0.840 0.967
Au 0.205 0.730 0.085
N 0.896 0.481 0.577
N 0.120 0.552 0.363
N 0.356 0.608 0.708
N 0.801 0.143 0.729
N 0.230 0.983 0.417
N 0.634 0.198 0.296
O 0.203 0.943 0.115
O 0.963 0.758 0.835
O 0.324 0.998 0.867
O 0.598 0.907 0.083
O 0.891 0.404 0.185
O 0.703 0.277 0.993
O 0.955 0.080 0.774
O 0.443 0.642 0.627
O 0.676 0.061 0.270
O 0.180 0.982 0.520
O 0.779 0.632 0.548
O 0.981 0.652 0.305
O 0.133 0.975 0.340
O 0.662 0.208 0.398
O 0.925 0.386 0.508
O 0.175 0.582 0.447
O 0.257 0.540 0.701
O 0.764 0.085 0.653
O 0.362 0.642 0.811
O 0.212 0.409 0.334
O 0.374 0.991 0.386
O 0.678 0.268 0.764
O 0.981 0.433 0.673
O 0.562 0.333 0.218
O 0.377 0.281 0.918
O 0.576 0.638 0.004
O 0.987 0.416 0.914
O 0.662 0.784 0.729
O 0.316 0.191 0.150
O 0.218 0.520 0.052
Cs has 9 or 11 O at 3.06–3.58 Å; K has 8 O at 2.76–3.14 Å; Zn has 4 or 5 O at 1.91–2.24 Å; H has 1 O at 0.96–0.99 Å; Au has 2 O at 1.98–2.04 Å; N has 3 O at 1.21–1.30 Å.
Volume 12.73 Å³/atom. Energy +2.3 meV/atom.
By those neighbours, the Cs polyhedra share corners and edges with one another and form sheets; no two K share an anion; the Zn polyhedra share corners and edges with one another and form sheets; the H polyhedra share corners with one another and form isolated groups; the Au polyhedra share corners with one another and form isolated groups; no two N share an anion. All the bonds between cations and anions together form a three-dimensional network.

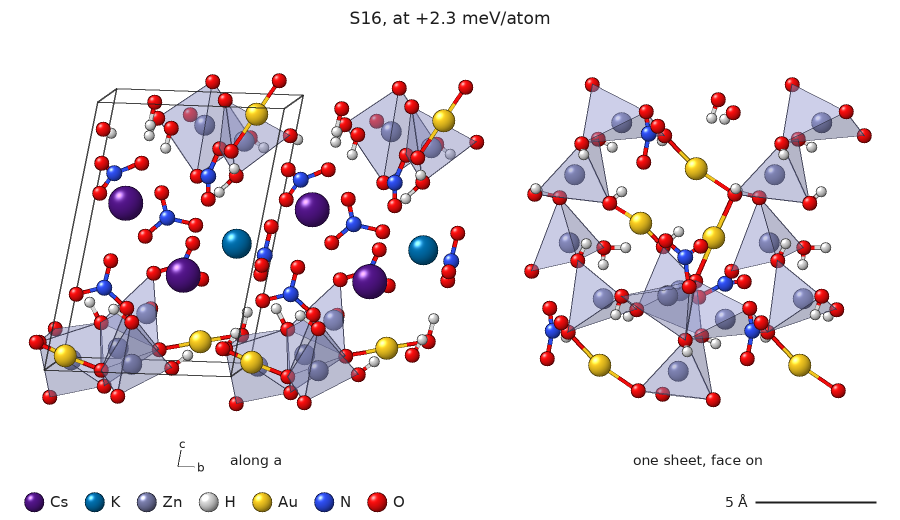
S16, at +2.3 meV/atom, seen along a (left) and as one sheet, face on (right), with its conventional cell outlined. Polyhedra are drawn round Zn, and the bonds of Cs and K are left out.

S22, with 60 atoms in the cell that was calculated:
P1; a 8.477, b 8.623, c 11.831, α 95.4, β 97.1, γ 115.8
Cs 0.904 0.861 0.477
Cs 0.163 0.551 0.434
K 0.585 0.254 0.645
Zn 0.323 0.474 0.806
Zn 0.162 0.422 0.053
Zn 0.276 0.796 0.936
Zn 0.466 0.273 0.978
Zn 0.530 0.702 0.092
Zn 0.800 0.277 0.165
H 0.721 0.443 0.329
H 0.852 0.824 0.182
H 0.805 0.991 0.755
H 0.978 0.665 0.810
H 0.074 0.239 0.201
H 0.282 0.041 0.079
H 0.296 0.190 0.787
H 0.776 0.554 0.225
H 0.427 0.411 0.163
H 0.266 0.744 0.159
H 0.565 0.786 0.888
H 0.049 0.454 0.868
Au 0.035 0.003 0.916
Au 0.881 0.671 0.007
Au 0.744 0.136 0.922
N 0.471 0.387 0.411
N 0.521 0.636 0.646
N 0.667 0.992 0.277
N 0.174 0.977 0.257
N 0.956 0.233 0.643
N 0.230 0.860 0.685
O 0.792 0.956 0.831
O 0.763 0.710 0.139
O 0.049 0.332 0.178
O 0.015 0.639 0.884
O 0.403 0.296 0.820
O 0.279 0.030 0.995
O 0.317 0.071 0.227
O 0.752 0.119 0.354
O 0.074 0.742 0.672
O 0.098 0.220 0.653
O 0.622 0.391 0.437
O 0.622 0.591 0.702
O 0.810 0.098 0.635
O 0.289 0.930 0.602
O 0.355 0.316 0.469
O 0.558 0.712 0.563
O 0.591 0.840 0.295
O 0.052 0.024 0.254
O 0.659 0.016 0.170
O 0.368 0.602 0.674
O 0.956 0.377 0.641
O 0.151 0.837 0.289
O 0.443 0.458 0.329
O 0.330 0.911 0.784
O 0.286 0.692 0.089
O 0.700 0.306 0.021
O 0.406 0.428 0.084
O 0.799 0.473 0.270
O 0.124 0.397 0.888
O 0.466 0.712 0.923
Cs has 9 or 10 O at 2.99–3.45 Å; K has 7 O at 2.77–2.92 Å; Zn has 4 or 5 O at 1.88–2.15 Å; H has 1 O at 0.96–0.99 Å; Au has 2 O at 1.98–2.07 Å; N has 3 O at 1.23–1.29 Å.
Volume 12.70 Å³/atom. Energy +2.8 meV/atom.
By those neighbours, the Cs polyhedra share corners and faces with one another and form chains; no two K share an anion; the Zn polyhedra share corners and edges with one another and form sheets; the H polyhedra share corners with one another and form isolated groups; the Au polyhedra share corners with one another and form isolated groups; no two N share an anion. All the bonds between cations and anions together form a three-dimensional network.

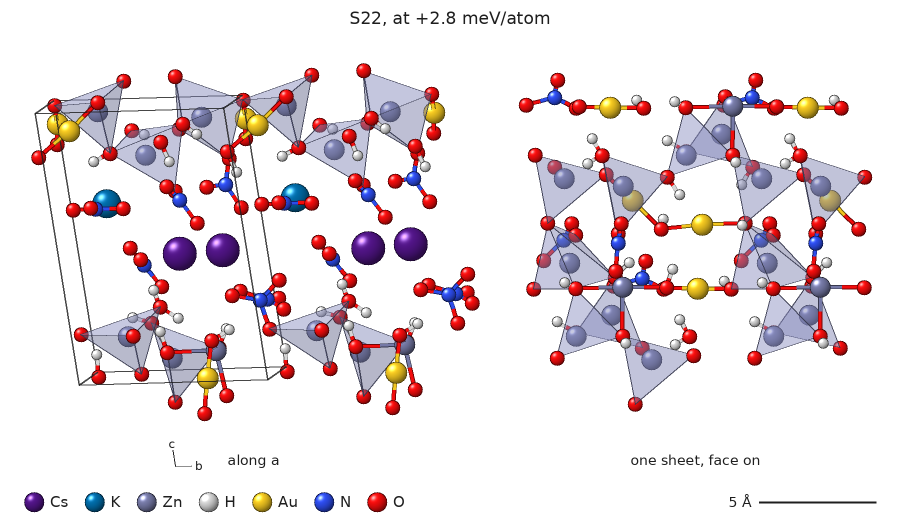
S22, at +2.8 meV/atom, seen along a (left) and as one sheet, face on (right), with its conventional cell outlined. Polyhedra are drawn round Zn where four to nine neighbours enclose it, and the bonds of Cs and K are left out.

S38, with 60 atoms in the cell that was calculated:
P1; a 8.263, b 8.949, c 11.678, α 97.6, β 95.9, γ 113.5
Cs 0.197 0.131 0.488
Cs 0.511 0.870 0.593
K 0.761 0.429 0.364
Zn 0.500 0.657 0.199
Zn 0.567 0.822 0.957
Zn 0.225 0.697 0.056
Zn 0.776 0.574 0.045
Zn 0.322 0.458 0.905
Zn 0.759 0.210 0.875
H 0.606 0.303 0.705
H 0.208 0.150 0.844
H 0.907 0.121 0.221
H 0.441 0.120 0.230
H 0.793 0.950 0.842
H 0.000 0.730 0.910
H 0.812 0.711 0.252
H 0.473 0.230 0.797
H 0.628 0.594 0.852
H 0.234 0.686 0.824
H 0.779 0.311 0.081
H 0.522 0.957 0.147
Au 0.975 0.930 0.070
Au 0.407 0.179 0.032
Au 0.116 0.311 0.110
N 0.659 0.555 0.614
N 0.369 0.515 0.386
N 0.025 0.295 0.724
N 0.068 0.865 0.739
N 0.759 0.078 0.389
N 0.135 0.771 0.289
O 0.908 0.110 0.137
O 0.325 0.237 0.880
O 0.697 0.977 0.866
O 0.527 0.145 0.177
O 0.715 0.625 0.196
O 0.010 0.730 0.995
O 0.019 0.724 0.766
O 0.897 0.204 0.649
O 0.265 0.903 0.289
O 0.756 0.936 0.382
O 0.652 0.410 0.596
O 0.412 0.410 0.334
O 0.891 0.192 0.360
O 0.049 0.751 0.370
O 0.716 0.648 0.543
O 0.297 0.497 0.473
O 0.181 0.363 0.705
O 0.004 0.963 0.781
O 0.003 0.325 0.832
O 0.400 0.650 0.347
O 0.638 0.110 0.424
O 0.180 0.909 0.675
O 0.604 0.603 0.701
O 0.088 0.651 0.201
O 0.306 0.678 0.891
O 0.792 0.365 0.014
O 0.601 0.605 0.931
O 0.573 0.223 0.759
O 0.494 0.840 0.112
O 0.301 0.513 0.072
Cs has 10 O at 3.06–3.56 Å; K has 8 O at 2.73–2.95 Å; Zn has 4 or 5 O at 1.91–2.13 Å; H has 1 O at 0.96–1.00 Å; Au has 2 O at 1.99–2.04 Å; N has 3 O at 1.22–1.30 Å.
Volume 12.89 Å³/atom. Energy +3.4 meV/atom.
By those neighbours, the Cs polyhedra share corners and edges with one another and form sheets; no two K share an anion; the Zn polyhedra share corners and edges with one another and form sheets; the H polyhedra share corners with one another and form isolated groups; the Au polyhedra share corners with one another and form isolated groups; no two N share an anion. All the bonds between cations and anions together form a three-dimensional network.

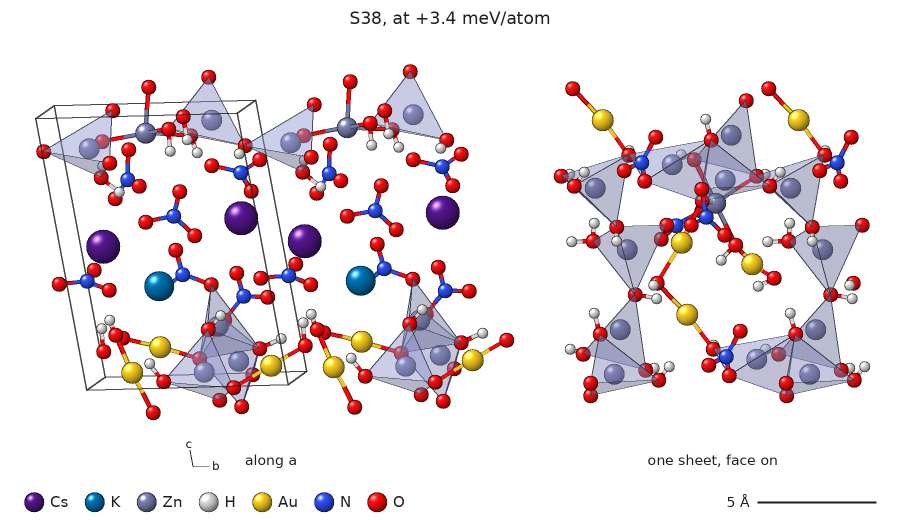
S38, at +3.4 meV/atom, seen along a (left) and as one sheet, face on (right), with its conventional cell outlined. Polyhedra are drawn round Zn where four to nine neighbours enclose it, and the bonds of Cs and K are left out.

S218, with 60 atoms in the cell that was calculated:
P1; a 7.641, b 10.123, c 11.792, α 91.9, β 96.4, γ 110.6
Cs 0.337 0.716 0.649
Cs 0.513 0.190 0.364
K 0.918 0.994 0.501
Zn 0.583 0.349 0.730
Zn 0.850 0.657 0.875
Zn 0.600 0.772 0.034
Zn 0.484 0.199 0.988
Zn 0.159 0.690 0.130
Zn 0.380 0.457 0.106
H 0.289 0.214 0.139
H 0.253 0.964 0.897
H 0.224 0.533 0.934
H 0.902 0.505 0.018
H 0.816 0.984 0.174
H 0.707 0.825 0.841
H 0.127 0.465 0.235
H 0.721 0.599 0.110
H 0.738 0.092 0.034
H 0.333 0.850 0.006
H 0.382 0.364 0.875
H 0.867 0.545 0.694
Au 0.441 0.619 0.342
Au 0.043 0.984 0.035
Au 0.973 0.305 0.972
N 0.755 0.622 0.496
N 0.271 0.352 0.573
N 0.136 0.827 0.321
N 0.974 0.225 0.283
N 0.028 0.890 0.733
N 0.595 0.087 0.650
O 0.287 0.008 0.974
O 0.409 0.278 0.122
O 0.922 0.606 0.028
O 0.231 0.442 0.952
O 0.658 0.740 0.880
O 0.796 0.955 0.093
O 0.136 0.229 0.271
O 0.998 0.716 0.302
O 0.643 0.217 0.627
O 0.875 0.907 0.726
O 0.659 0.704 0.468
O 0.253 0.225 0.561
O 0.152 0.953 0.676
O 0.592 0.000 0.572
O 0.898 0.675 0.565
O 0.154 0.399 0.529
O 0.168 0.909 0.406
O 0.851 0.110 0.304
O 0.252 0.859 0.246
O 0.422 0.438 0.634
O 0.064 0.805 0.803
O 0.931 0.332 0.273
O 0.700 0.501 0.453
O 0.556 0.053 0.745
O 0.722 0.174 0.999
O 0.341 0.759 0.024
O 0.608 0.617 0.122
O 0.235 0.539 0.208
O 0.820 0.506 0.763
O 0.474 0.320 0.868
Cs has 9 or 10 O at 3.06–3.46 Å; K has 7 O at 2.69–2.89 Å; Zn has 4 O at 1.90–2.07 Å; H has 1 O at 0.96–0.99 Å; Au has 2 O at 1.98–2.03 Å; N has 3 O at 1.21–1.32 Å.
Volume 14.10 Å³/atom. Energy +9.9 meV/atom.
By those neighbours, the Cs polyhedra share corners with one another and form isolated groups; no two K share an anion; the Zn polyhedra share corners with one another and form chains; no two H share an anion; no two Au share an anion; no two N share an anion. All the bonds between cations and anions together form a three-dimensional network.

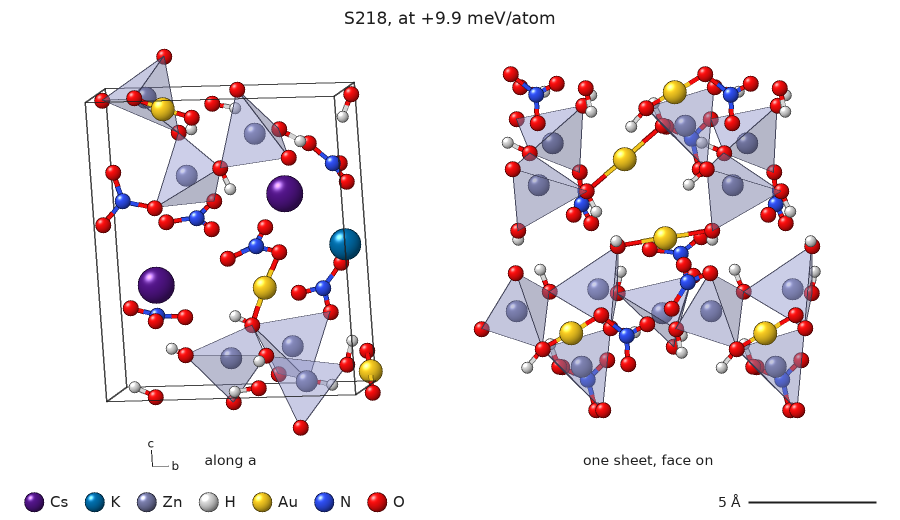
S218, at +9.9 meV/atom, seen along a (left) and as one sheet, face on (right), with its conventional cell outlined. Polyhedra are drawn round Zn, and the bonds of Cs and K are left out.

The lowest state's formation energy from the elements is -0.926 eV per atom. It lies at +61.7 meV/atom against the lowest mixture of the competing phases that were tried. At 0 K in this potential, Cs2KZn6H12Au3N6O30 is unstable against decomposition into ZnH8N2O10, Au2O3, ZnO, CsNO3, KNO3 and Au. In this potential, at 100, 200 and 300 K Cs2KZn6H12Au3N6O30 is unstable, and would split into Au, CsNO3, KNO3, ZnH8N2O10, ZnO and O2 gas; at 450, 600, 750 and 900 K it is unstable, and would split into Au, CsNO3, KNO3, ZnO, H2O gas, N2 gas and O2 gas.
